# Isotope shifts of the vibrations: K3AgSe2O6, polymorph F2

The nominal charges in K3AgSe2O6 are K +1, Ag +1, Se +4 and O -2.

The state of this polymorph that was run is F2-1.

The modes are from r²SCAN+rVV10, in our DFT code. The log of the vibrations tells of the occupations.

Changing an isotope changes the masses and leaves the force constants alone, so the shifts show which atoms each line belongs to. The dynamical matrix was built again from the force constants that were calculated for the vibrations at Γ, with each of the elements below in turn given another mass, and modes were paired by the overlap of their eigenvectors. A star marks a pair whose squared overlap is under 0.7, where the new mass mixes neighbouring modes and the shift means little. The masses are physical constants.

| Element | Usual mass (amu) | Substituted mass (amu) |
| --- | --- | --- |
| O | 15.999 | 17.999 |
| K | 39.098 | 40.962 |
| Se | 78.971 | 81.917 |
| Ag | 107.868 | 108.905 |

| cm⁻¹ | Symmetry | O's share (%), and shift with ¹⁸O (cm⁻¹) | K's share (%), and shift with ⁴¹K (cm⁻¹) | Se's share (%), and shift with ⁸²Se (cm⁻¹) | Ag's share (%), and shift with ¹⁰⁹Ag (cm⁻¹) |
| --- | --- | --- | --- | --- | --- |
| 20.3 | A | 16, -0.20 | 6, -0.03 | 6, -0.02 | 71, -0.07 |
| 33.8 | A | 15, -0.31 | 20, -0.16 | 20, -0.13 | 45, -0.07 |
| 35.9 | A | 12, -0.27 | 16, -0.13 | 14, -0.09 | 58, -0.10 |
| 44.0 | A | 18, -0.50 | 17, -0.18 | 22, -0.18 | 43, -0.09 |
| 44.3 | A | 15, -0.41 | 16, -0.18 | 22, -0.18 | 47, -0.10 |
| 47.5 | A | 11, -0.34 | 20, -0.23 | 7, -0.06 | 61, -0.14 |
| 50.7 | A | 34, -1.13 | 21, -0.25 | 29, -0.27 | 16, -0.04 |
| 52.2 | A | 23, -0.64 | 28, -0.34 | 22, -0.21 | 28, -0.07 |
| 60.0 | A | 25, -0.94 | 12, -0.18 | 21, -0.23 | 41, -0.12 |
| 65.4 | A | 27, -1.12 | 28, -0.42 | 23, -0.29 | 22, -0.07 |
| 66.3 | A | 31, -1.27 | 15, -0.24 | 19, -0.24 | 35, -0.11 |
| 68.5 | A | 27, -1.15 | 18, -0.30 | 14, -0.18 | 40, -0.13 |
| 69.3 | A | 40, -1.70 | 15, -0.26 | 23, -0.30 | 22, -0.07 |
| 74.7 | A | 31, -1.34 | 19, -0.34 | 36, -0.51 | 14, -0.05 |
| 74.8 | A | 48, -2.12 | 17, -0.30 | 27, -0.36 | 9, -0.03 |
| 79.9 | A | 38, -1.94 | 32, -0.63 | 20, -0.31 | 9, -0.04 |
| 84.0 | A | 41, -2.07 | 20, -0.38 | 27, -0.40 | 12, -0.05 |
| 84.5 | A | 29, -1.51 | 26, -0.53 | 40, -0.63 | 5, -0.02 |
| 88.3 | A | 24, -1.31 | 16, -0.35 | 41, -0.67 | 18, -0.08 |
| 89.6 | A | 32, -1.80 | 18, -0.38 | 37, -0.60 | 13, -0.06 |
| 91.6 | A | 28, -1.57 | 26, -0.57 | 41, -0.70 | 5, -0.02 |
| 94.8 | A | 28, -1.67 | 33, -0.78 | 38, -0.67 | 1, -0.01 |
| 95.6 | A | 32, -1.92 | 27, -0.62 | 31, -0.56 | 10, -0.04 |
| 98.1 | A | 28, -1.74 | 57, -1.29 | 16, -0.28 | 0, 0.00 |
| 99.6 | A | 34, -2.03 | 47, -1.11 | 14, -0.24 | 5, -0.03 |
| 101.7 | A | 36, -2.20 | 43, -1.04 | 9, -0.16 | 12, -0.06 |
| 103.8 | A | 21, -1.34 | 54, -1.31 | 15, -0.28 | 10, -0.05 |
| 105.2 | A | 24, -1.56 | 36, -0.89 | 33, -0.65 | 7, -0.03 |
| 108.2 | A | 45, -3.00 | 35, -0.91 | 19, -0.38 | 1, 0.00 |
| 111.4 | A | 21, -1.40 | 55, -1.43 | 8, -0.16 | 16, -0.08 |
| 114.3 | A | 28, -2.17 | 64, -1.71 | 6, -0.13 | 3, -0.02 |
| 115.0 | A | 39, -3.08 | 22, -0.34* | 37, -0.80 | 2, -0.01 |
| 115.6 | A | 31, -1.89 | 48, -1.52* | 21, -0.44 | 1, 0.00 |
| 118.6 | A | 58, -3.63 | 32, -0.90 | 9, -0.20 | 0, 0.00 |
| 121.2 | A | 39, -2.90 | 48, -1.44 | 7, -0.16 | 6, -0.04 |
| 122.4 | A | 26, -1.95 | 52, -1.51 | 22, -0.49 | 1, -0.01 |
| 122.5 | A | 16, -0.79 | 64, -1.68 | 19, -0.41 | 1, 0.00 |
| 125.9 | A | 16, -1.18 | 61, -1.76 | 15, -0.34 | 8, -0.05 |
| 131.8 | A | 25, -2.14 | 54, -1.69 | 19, -0.49 | 2, -0.01 |
| 132.3 | A | 28, -2.18 | 48, -1.45 | 22, -0.53 | 2, -0.01 |
| 136.2 | A | 31, -2.49 | 45, -1.42 | 19, -0.50 | 5, -0.03 |
| 137.6 | A | 29, -2.46 | 37, -1.11 | 33, -0.78 | 0, 0.00 |
| 138.6 | A | 12, -1.01 | 63, -1.99 | 20, -0.50 | 5, -0.03 |
| 143.1 | A | 16, -0.74* | 66, -2.13 | 15, -0.38 | 3, -0.02 |
| 143.3 | A | 20, -1.98 | 65, -2.16 | 9, -0.26 | 5, -0.04 |
| 144.2 | A | 39, -3.54* | 51, -1.64 | 9, -0.23 | 1, 0.00 |
| 147.3 | A | 33, -3.60 | 48, -1.78 | 13, -0.35 | 5, -0.04 |
| 150.2 | A | 34, -2.16 | 54, -1.71 | 12, -0.32 | 0, 0.00 |
| 152.2 | A | 27, -2.30 | 57, -1.95 | 12, -0.32 | 4, -0.03 |
| 153.2 | A | 44, -4.25 | 34, -1.25 | 21, -0.57 | 1, -0.01 |
| 155.8 | A | 30, -3.21* | 59, -1.75* | 9, -0.31* | 2, -0.01 |
| 155.8 | A | 28, -1.60* | 61, -2.39* | 10, -0.21* | 2, -0.01 |
| 160.5 | A | 28, -2.44 | 61, -2.25 | 9, -0.26 | 2, -0.01 |
| 162.9 | A | 17, -1.55 | 75, -2.80 | 8, -0.23 | 0, 0.00 |
| 171.3 | A | 34, -3.37 | 54, -2.12 | 9, -0.29 | 2, -0.02 |
| 171.6 | A | 23, -2.40 | 73, -2.87 | 4, -0.12 | 1, -0.01 |
| 179.0 | A | 44, -4.09 | 45, -1.80 | 9, -0.29 | 2, -0.02 |
| 179.2 | A | 50, -5.31 | 43, -1.76 | 6, -0.21 | 0, 0.00 |
| 188.8 | A | 58, -5.96 | 38, -1.63 | 4, -0.12 | 1, 0.00 |
| 192.0 | A | 32, -4.43 | 58, -2.66 | 7, -0.25 | 3, -0.02 |
| 203.4 | A | 31, -3.80 | 56, -2.67 | 4, -0.16 | 9, -0.08 |
| 203.8 | A | 24, -2.98 | 59, -2.78 | 10, -0.36 | 7, -0.07 |
| 212.1 | A | 62, -6.62 | 32, -1.43 | 6, -0.23 | 0, 0.00 |
| 213.4 | A | 61, -7.30 | 28, -1.36 | 10, -0.37 | 1, -0.01 |
| 225.6 | A | 63, -7.88 | 27, -1.41 | 7, -0.30 | 3, -0.03 |
| 226.8 | A | 59, -7.05 | 20, -0.92 | 14, -0.56 | 8, -0.08 |
| 230.0 | A | 65, -8.16 | 11, -0.49 | 8, -0.32 | 16, -0.17 |
| 245.7 | A | 74, -10.19 | 9, -0.50 | 10, -0.43 | 6, -0.07 |
| 275.3 | A | 66, -10.31 | 3, -0.19 | 13, -0.66 | 18, -0.23 |
| 328.3 | A | 93, -17.49 | 0, -0.02 | 6, -0.37 | 0, 0.00 |
| 330.7 | A | 90, -17.00 | 1, -0.11 | 8, -0.49 | 0, -0.01 |
| 355.8 | A | 89, -18.15 | 0, -0.02 | 10, -0.67 | 0, 0.00 |
| 358.7 | A | 89, -18.30 | 1, -0.05 | 10, -0.66 | 0, 0.00 |
| 359.4 | A | 89, -18.38 | 0, -0.02 | 10, -0.66 | 0, 0.00 |
| 361.6 | A | 90, -18.63 | 0, -0.04 | 9, -0.61 | 0, 0.00 |
| 373.2 | A | 90, -19.21 | 0, -0.04 | 10, -0.64 | 0, 0.00 |
| 378.5 | A | 89, -19.29 | 1, -0.07 | 10, -0.67 | 0, 0.00 |
| 384.4 | A | 90, -19.89 | 0, -0.02 | 9, -0.63 | 0, 0.00 |
| 385.0 | A | 90, -19.80 | 0, -0.02 | 9, -0.61 | 1, -0.02 |
| 412.0 | A | 88, -20.80 | 0, -0.03 | 10, -0.73 | 1, -0.03 |
| 421.5 | A | 87, -20.83 | 0, -0.04 | 11, -0.83 | 2, -0.05 |
| 427.9 | A | 75, -18.15 | 1, -0.09 | 24, -1.89 | 0, 0.00 |
| 440.2 | A | 80, -20.14 | 0, -0.02 | 18, -1.44 | 1, -0.03 |
| 441.3 | A | 79, -19.96 | 0, -0.02 | 19, -1.56 | 1, -0.02 |
| 448.9 | A | 80, -20.45 | 1, -0.07 | 19, -1.50 | 1, -0.01 |
| 464.3 | A | 84, -22.18 | 0, -0.01 | 16, -1.35 | 0, 0.00 |
| 484.7 | A | 78, -21.47 | 0, -0.01 | 14, -1.23 | 8, -0.19 |
| 670.7 | A | 82, -31.18 | 0, 0.00 | 18, -2.16 | 0, -0.01 |
| 686.8 | A | 83, -32.36 | 0, 0.00 | 17, -2.10 | 0, 0.00 |
| 699.8 | A | 81, -32.33 | 0, -0.01 | 19, -2.34 | 0, 0.00 |
| 701.9 | A | 82, -32.53 | 0, -0.01 | 18, -2.31 | 0, 0.00 |
| 730.3 | A | 85, -35.24 | 0, -0.01 | 15, -1.97 | 0, -0.01 |
| 737.9 | A | 85, -35.79 | 0, 0.00 | 15, -1.97 | 0, 0.00 |
| 746.2 | A | 81, -34.49 | 0, -0.01 | 19, -2.49 | 0, 0.00 |
| 759.7 | A | 82, -35.32 | 0, -0.01 | 18, -2.53 | 0, 0.00 |
| 760.5 | A | 82, -35.37 | 0, -0.01 | 18, -2.44 | 0, 0.00 |
| 761.9 | A | 81, -35.10 | 0, -0.01 | 19, -2.59 | 0, 0.00 |
| 772.2 | A | 84, -36.81 | 0, -0.01 | 16, -2.26 | 0, 0.00 |
| 781.0 | A | 85, -37.66 | 0, -0.02 | 15, -2.14 | 0, 0.00 |
| 807.7 | A | 86, -39.64 | 0, -0.01 | 13, -1.95 | 0, 0.00 |
| 810.2 | A | 87, -40.17 | 0, 0.00 | 13, -1.85 | 0, 0.00 |
| 819.3 | A | 89, -41.37 | 0, -0.01 | 11, -1.64 | 0, 0.00 |
| 830.5 | A | 89, -41.83 | 0, -0.02 | 11, -1.68 | 0, 0.00 |
| 843.0 | A | 85, -40.80 | 0, -0.01 | 15, -2.23 | 0, 0.00 |
| 850.6 | A | 85, -41.05 | 0, -0.02 | 15, -2.28 | 0, 0.00 |

For a small change of mass, or a mode that the element dominates, and unless the mode mixes with a near one of its own symmetry, a shift is close to ω[√(1 − s(1 − m/m′)) − 1], where m and m′ are the two masses and s is the element's share of the kinetic energy. That is exact for a diatomic molecule, and for any mode to first order in the change of mass. For the mode at 830 cm⁻¹ (A) with ¹⁸O that is 830.5 × [√(1 − 0.886 × 0.1111) − 1] = -41.93 cm⁻¹, against -41.83 from the whole matrix. The shifts are harmonic, and leave out the change of volume and the disorder of a mixture of isotopes.

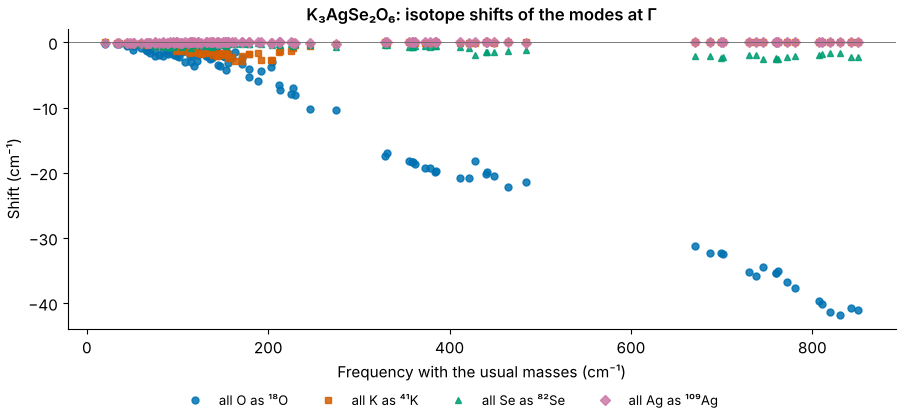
How far each real mode at Γ of polymorph F2 of K3AgSe2O6 moves when all atoms of one element are given another isotope's mass.
